# The vibrations of In2Ni3Si3

The nominal charges in In2Ni3Si3 are In +3, Ni +2 and Si -4. These are the harmonic vibrations of its low states, in a learned interatomic potential.

## S1, at 0.0 meV/atom

Harmonic phonons, in a supercell of 128 atoms: the mean frequency is 6.12 THz and the highest 13.07 THz.
This small supercell only interpolates most wave vectors, so imaginary modes in it are weak evidence of instability. They came out at q = (0.5, 0.5, 0), 0.79i THz; q = (0.5, 0.5, 0.5), 0.79i THz.
On the mesh, 0.1% of the modes came out below 0.3i THz. Imaginary modes count as real in what follows.
The zero-point energy is 37.9 meV/atom. The vibrational free energy is -12.3 meV/atom at 300 K and -303.1 at 900 K, with entropies of 3.77 and 6.94 k per atom.

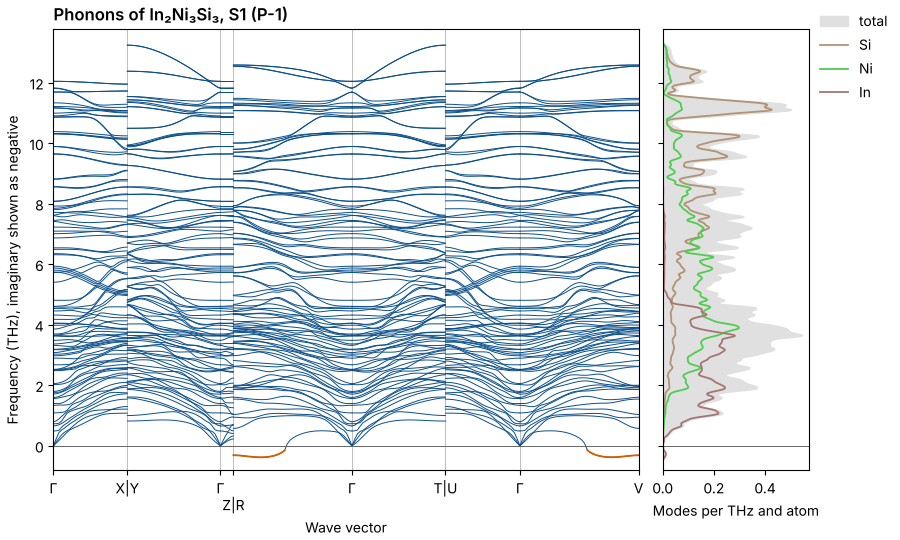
The phonon dispersion of S1, the lowest state, and its density of states by element, from finite displacements in a supercell of 1024 atoms in the learned potential, with no splitting of longitudinal and transverse optical modes at Γ. Branches fall to 0.38i THz, though under 0.05% of the mesh's modes lie below 0.3i THz, so it is dynamically unstable. The top tenth of the frequency range, which ends near 13.2 THz, is 76% Si and 24% Ni by kinetic energy.

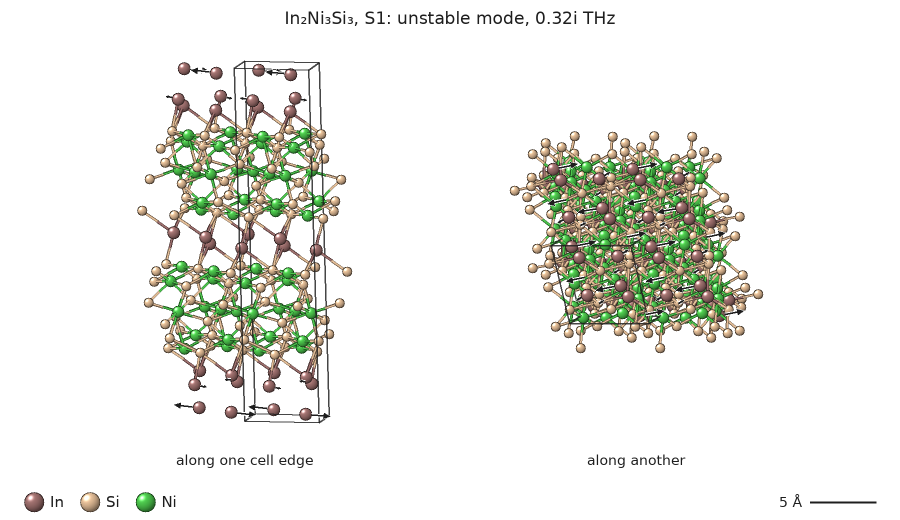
The softest mode of S1 among the wave vectors that the supercell holds, 0.32i THz at q = (0.5, 0.5, 0) in the primitive cell's axes, which is 100% In by kinetic energy. Moved along it and relaxed, the structure fell by 0.1 meV/atom. The arrows give the atoms' displacements, much enlarged and seen along two edges of the cell. Those under 15% of the largest are left out.

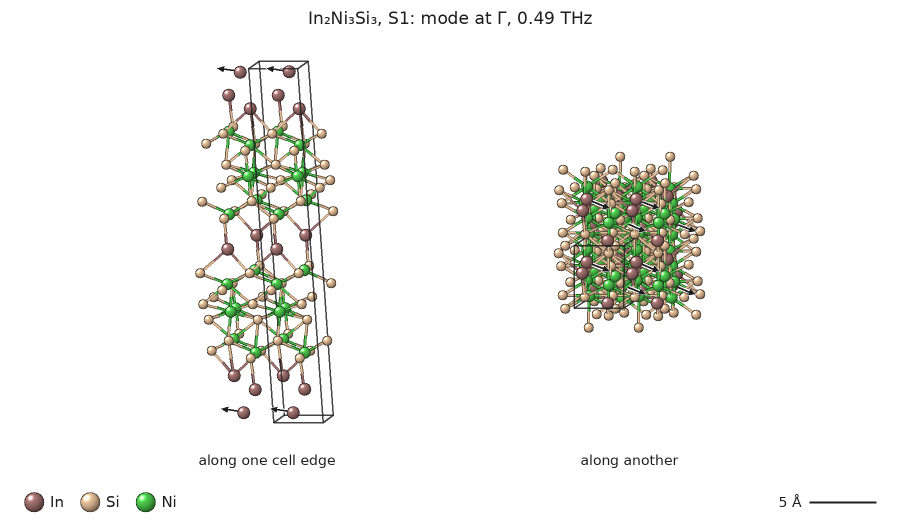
The lowest optical mode at Γ, in S1: 0.49 THz (16 cm⁻¹). By kinetic energy it is 90% In. The arrows give the atoms' displacements, much enlarged and seen along two edges of the cell. Those under 15% of the largest are left out.

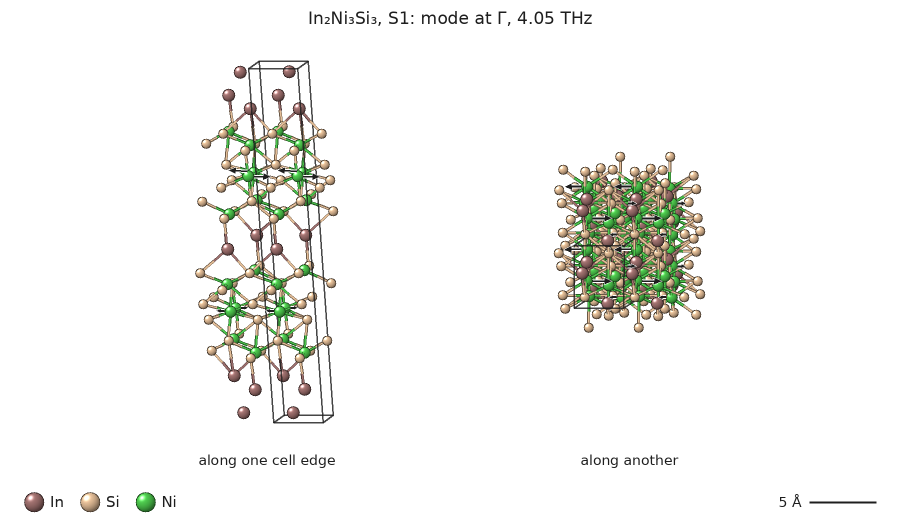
The mode at Γ in which Ni carries most of the motion, in S1: 4.05 THz (135 cm⁻¹). By kinetic energy it is 97% Ni. The arrows give the atoms' displacements, much enlarged and seen along two edges of the cell. Those under 15% of the largest are left out.

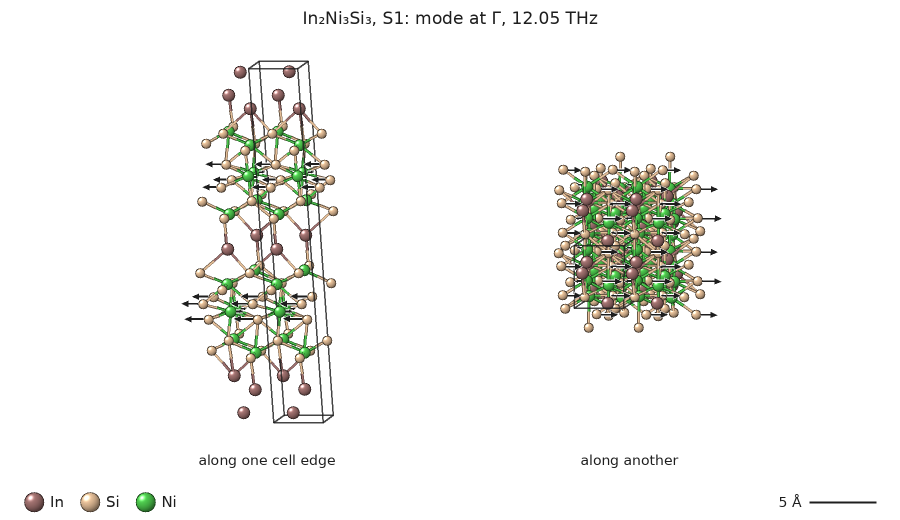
The highest mode at Γ, in S1: 12.05 THz (402 cm⁻¹). By kinetic energy it is 76% Si and 24% Ni. The arrows give the atoms' displacements, much enlarged and seen along two edges of the cell. Those under 15% of the largest are left out.

## S2, at +2.0 meV/atom

Harmonic phonons, in a supercell of 128 atoms: the mean frequency is 6.12 THz and the highest 13.16 THz.
Unstable at q = (0.5, 0.5, 0), 1.04i THz; q = (0.5, 0.5, 0.5), 1.04i THz.
Following a mode lowered the energy by 2.0 meV/atom, so this is a saddle point.
On the mesh, 0.3% of the modes came out below 0.3i THz. Imaginary modes count as real in what follows.
The zero-point energy is 38.0 meV/atom. The vibrational free energy is -12.4 meV/atom at 300 K and -303.2 at 900 K, with entropies of 3.78 and 6.94 k per atom.

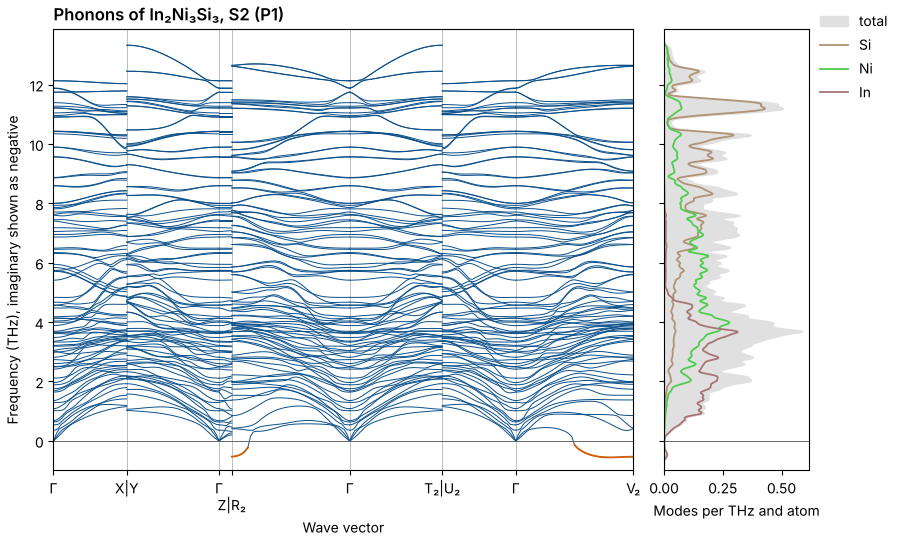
The phonon dispersion of S2, at +2.0 meV/atom, and its density of states by element, from finite displacements in a supercell of 1024 atoms in the learned potential, with no splitting of longitudinal and transverse optical modes at Γ. Branches fall to 0.56i THz, and 0.1% of all modes lie below 0.3i THz, so it is dynamically unstable. The top tenth of the frequency range, which ends near 13.3 THz, is 76% Si and 24% Ni by kinetic energy.

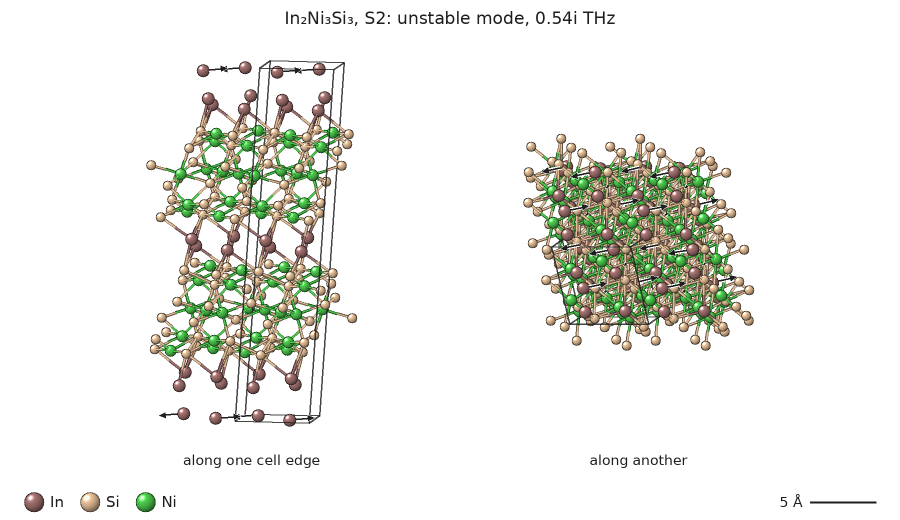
The softest mode of S2 among the wave vectors that the supercell holds, 0.54i THz at q = (0.5, 0.5, 0) in the primitive cell's axes, which is 100% In by kinetic energy. Moved along it and relaxed, the structure fell by 2.0 meV/atom. The arrows give the atoms' displacements, much enlarged and seen along two edges of the cell. Those under 15% of the largest are left out.

## S3, at +5.3 meV/atom

Harmonic phonons, in a supercell of 192 atoms: the mean frequency is 6.08 THz and the highest 13.21 THz.
This small supercell only interpolates most wave vectors, so imaginary modes in it are weak evidence of instability. They came out at q = (0, 0.5, 0.5), 1.05i THz (its cell is too large to follow); q = (0, 0.5, 0), 1.05i THz (its cell is too large to follow); q = (0.5, 0, 0), 1.00i THz (its cell is too large to follow); q = (0.5, 0, 0.5), 1.00i THz (its cell is too large to follow).
On the mesh, 0.8% of the modes came out below 0.3i THz. Imaginary modes count as real in what follows.
The zero-point energy is 37.8 meV/atom. The vibrational free energy is -13.9 meV/atom at 300 K and -307.7 at 900 K, with entropies of 3.83 and 7.00 k per atom.

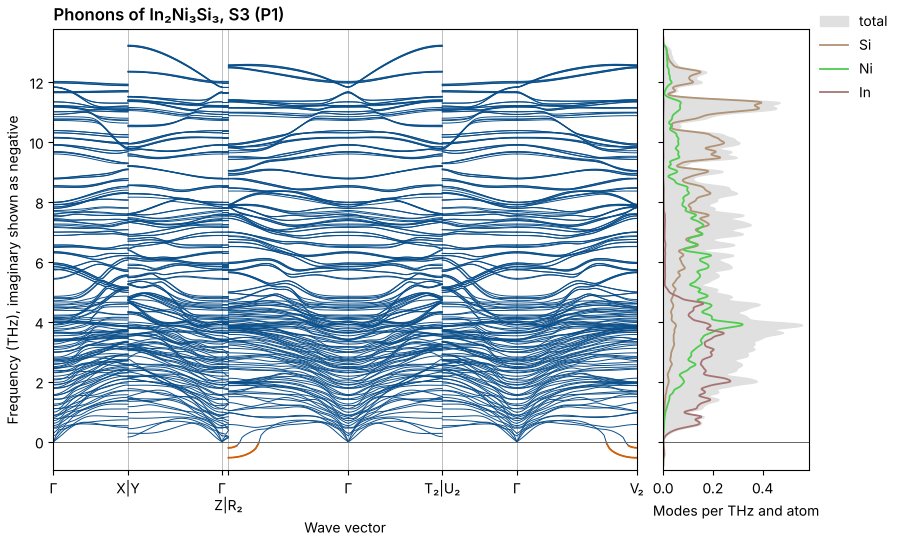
The phonon dispersion of S3, at +5.3 meV/atom, and its density of states by element, from finite displacements in a supercell of 1024 atoms in the learned potential, with no splitting of longitudinal and transverse optical modes at Γ. Branches fall to 0.54i THz, though under 0.05% of the mesh's modes lie below 0.3i THz, so it is dynamically unstable. The top tenth of the frequency range, which ends near 13.2 THz, is 76% Si and 24% Ni by kinetic energy.

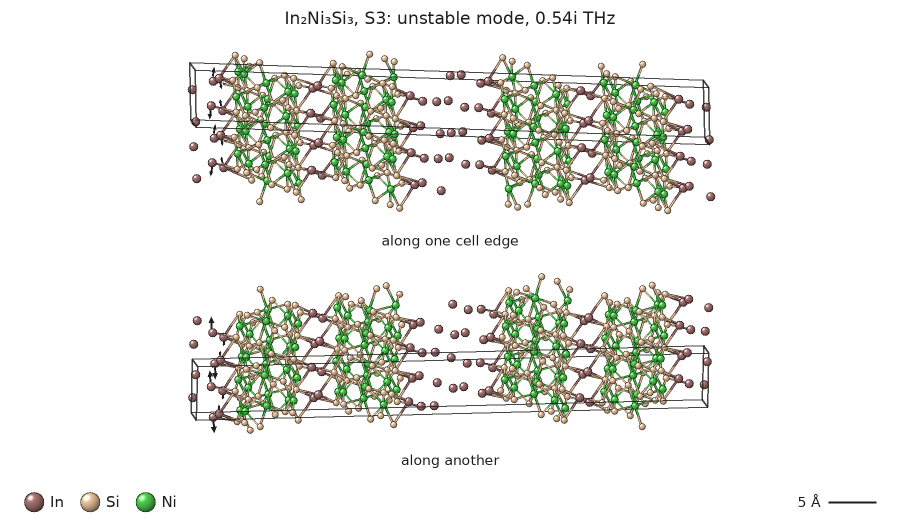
The softest mode of S3 among the wave vectors that the supercell holds, 0.54i THz at q = (0.5, 0.5, 0) in the primitive cell's axes, which is 100% In by kinetic energy. Moved along it and relaxed, the structure gained nothing. The arrows give the atoms' displacements, much enlarged and seen along two edges of the cell. Those under 15% of the largest are left out.
